# Bound pairs of defects: Tb2H5Cl, polymorph S1

The nominal charges in Tb2H5Cl are Tb +3, H -1 and Cl -1.

Defects of opposite charge attract, and two antisites that undo each other can sit side by side. So the cheapest neutral exchanges or pairs of vacancies were put in one cell and relaxed, the first on its chosen site and the second on the nearest site of its kind. A vacancy near its own interstitial wasn't tried. Such a pair may heal, but where it doesn't it can be much cheaper than the two apart. Such a cell is neutral, but its dipole still meets its images. That is taken away as for two point charges, of the size that the two have when apart, in the static permittivity, and half of it joins the error bar, taken at their nominal charges if those are larger.

The supercell of 96 atoms, the settings of VASP's r²SCAN+rVV10, the formation energy and the crystal's chemical potentials are those of the native point defects. There the perfect cell's energy was −1121.1980 eV, and HSE06's band edges gave E_v = 2.475 eV and a gap of 1.01 eV.

## The Cl-on-H antisite with the H-on-Cl antisite

The two sites are 5.75 Å apart in the perfect crystal. VASP printed this energy after each step of the relaxation, in eV, and then these last iterations.

```
   1 F= -.11135904E+04 E0= -.11135904E+04  d E =-.479875E-27
   1 F= -.11160414E+04 E0= -.11160414E+04  d E =-.111604E+04
   2 F= -.11170945E+04 E0= -.11170945E+04  d E =-.111709E+04
   3 F= -.11178604E+04 E0= -.11178604E+04  d E =-.111786E+04
   4 F= -.11180646E+04 E0= -.11180646E+04  d E =-.111806E+04
   5 F= -.11179917E+04 E0= -.11179917E+04  d E =-.111799E+04
   6 F= -.11183802E+04 E0= -.11183802E+04  d E =-.111838E+04
   7 F= -.11179596E+04 E0= -.11179596E+04  d E =-.111796E+04
   8 F= -.11185923E+04 E0= -.11185923E+04  d E =-.111859E+04
   9 F= -.11185710E+04 E0= -.11185710E+04  d E =-.111857E+04
  10 F= -.11187129E+04 E0= -.11187129E+04  d E =-.111871E+04
  11 F= -.11186549E+04 E0= -.11186549E+04  d E =-.111865E+04
  12 F= -.11187779E+04 E0= -.11187779E+04  d E =-.111878E+04
  13 F= -.11186548E+04 E0= -.11186548E+04  d E =-.111865E+04
  14 F= -.11187997E+04 E0= -.11187997E+04  d E =-.111880E+04
  15 F= -.11187814E+04 E0= -.11187814E+04  d E =-.111878E+04
  16 F= -.11188004E+04 E0= -.11188004E+04  d E =-.111880E+04
  17 F= -.11187745E+04 E0= -.11187745E+04  d E =-.111877E+04
  18 F= -.11188284E+04 E0= -.11188284E+04  d E =-.111883E+04
  19 F= -.11187950E+04 E0= -.11187950E+04  d E =-.111880E+04
  20 F= -.11188442E+04 E0= -.11188442E+04  d E =-.111884E+04
  21 F= -.11188246E+04 E0= -.11188246E+04  d E =-.111882E+04
  22 F= -.11188448E+04 E0= -.11188448E+04  d E =-.111884E+04
  23 F= -.11188069E+04 E0= -.11188069E+04  d E =-.111881E+04
  24 F= -.11188486E+04 E0= -.11188486E+04  d E =-.111885E+04
  25 F= -.11188416E+04 E0= -.11188416E+04  d E =-.111884E+04
  26 F= -.11188517E+04 E0= -.11188517E+04  d E =-.111885E+04
  27 F= -.11188319E+04 E0= -.11188319E+04  d E =-.111883E+04
  28 F= -.11188530E+04 E0= -.11188530E+04  d E =-.111885E+04
  29 F= -.11188316E+04 E0= -.11188316E+04  d E =-.111883E+04
  30 F= -.11188545E+04 E0= -.11188545E+04  d E =-.111885E+04
  31 F= -.11188540E+04 E0= -.11188540E+04  d E =-.111885E+04
   1 F= -.11188544E+04 E0= -.11188544E+04  d E =-.794984E-25

       N       E                     dE             d eps       ncg     rms          rms(c)
DAV:   1    -0.111902951048E+04   -0.11190E+04   -0.44416E+00   408   0.601E+00    0.294E+00
DAV:   2    -0.111890812437E+04    0.12139E+00   -0.71646E-01   400   0.247E+00    0.156E+00
DAV:   3    -0.111885796290E+04    0.50161E-01   -0.16486E-01   408   0.125E+00    0.119E+00
DAV:   4    -0.111885360504E+04    0.43579E-02   -0.89535E-02   448   0.854E-01    0.651E-01
DAV:   5    -0.111885456551E+04   -0.96047E-03   -0.18362E-02   416   0.354E-01    0.297E-01
DAV:   6    -0.111885440765E+04    0.15785E-03   -0.17112E-03   408   0.108E-01
   1 F= -.11188544E+04 E0= -.11188544E+04  d E =-.794984E-25

  free  energy   TOTEN  =     -1118.85440765 eV
  energy  without entropy=    -1118.85440765  energy(sigma->0) =    -1118.85440765
```

With the other k-point the same atoms gave this.

```
   1 F= -.11168223E+04 E0= -.11168223E+04  d E =-.311163E-17
```

Among the native defects, the two relaxed states gave these values.

| State | E_defect − E_perfect (eV) | Far atoms' constant (V) | E_corr (eV) | E_f against the pure elements, at E_F = 0 (eV) |
|---|---|---|---|---|
| Cl-on-H antisite at 0 | −3.315 | 0.000 | 0.000 | −0.76 |
| H-on-Cl antisite at 0 | 5.674 | 0.000 | 0.000 | 3.12 |

The pair's cell lies −1118.8544 − (−1121.1980) = 2.344 eV from the perfect one, and its largest force ended at 0.126 eV/Å. The relaxation and the second sampling of k took 28 min of wall time on 16 CPU cores. Far apart the two are cheapest at charges 0 and 0, where they cost (−3.315) + (0.000) + (5.674) + (0.000) = 2.359 eV, counting each one's difference and its correction. Their binding energy is 2.359 − (2.344) = 0.02 ± 0.02 eV, where a positive value means that they attract. The error bar covers the k-points, the corrections and the three relaxations, and leaves out strain between images and the functional. An exchange adds and removes nothing, so the pair costs 2.34 eV under any conditions.

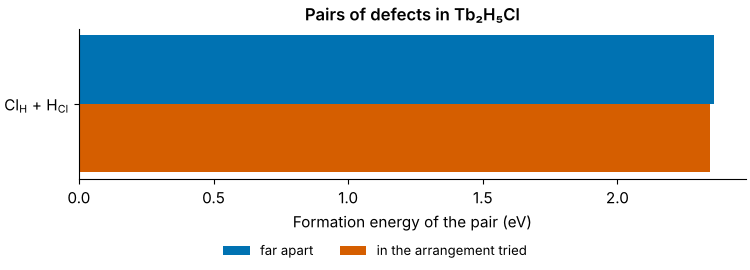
Each neutral pair's formation energy with its two defects far apart, and with the second on the nearest site of its kind to the first one's chosen site, which needn't be the closest pair in the crystal. The difference is their binding energy. A subscript is the site.

One arrangement of each pair was tried: the first defect on its chosen site, and the second on the nearest to that, which needn't be its own best. Another may bind more strongly.
